# The search for the structures of NaFeCuO2

The nominal charges in NaFeCuO2 are Na +1, Fe +2, Cu +1 and O -2. A search relaxed 32280 starts, in cells of up to 60 atoms, and found 2949 distinct states, numbered from the lowest. These energies come from a learned interatomic potential, not from DFT, and are for static structures at zero pressure. They are in meV per atom above the lowest state. A structure is given by its space group, its conventional cell in Å and degrees, and one atom of each site, with its Wyckoff position and fractional coordinates. Wave vectors and meshes refer to the primitive cell that was calculated, which isn't always the one printed. An atom's neighbours are those within 1.2 times the distance of its nearest, with each distance scaled by the two atoms' covalent radii, and any within the sum of those radii.

## The course of the search

Of the states, 33 lie within 5 meV/atom of the lowest, 85 within 10, 340 within 25, 719 within 50 and 1723 within 100. After the first search, 3 more lineages each began from starts of their own, and then all were merged. Before the merger the first search ended at +9.4 meV/atom, and the others at +9.4, +9.4 and +9.4. No start reached the lowest state directly: it came from changing or reordering another, so a lower state may well exist. Within 50 meV/atom of it, starts reached 719 states, 434 of them only once and 70 twice. By the Chao1 estimate about 1323 more in that range were missed.

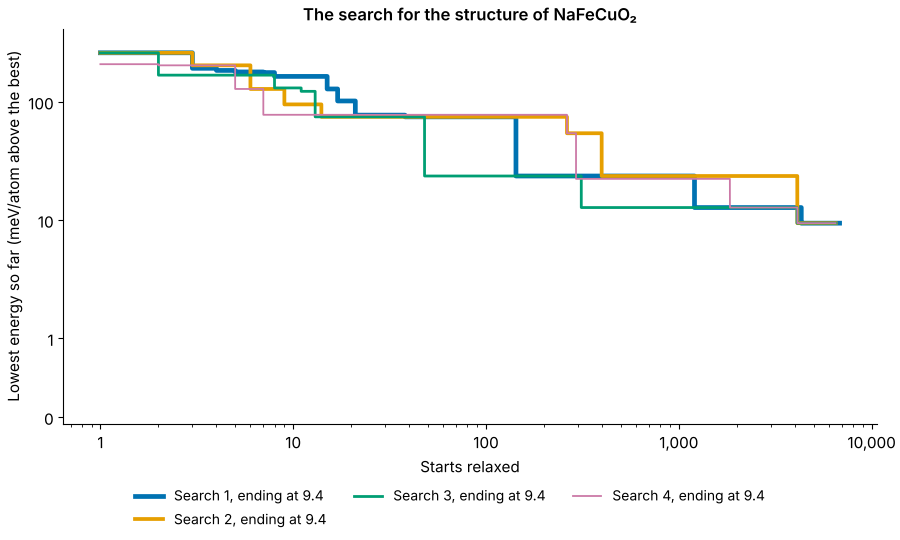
The lowest energy against the number of starts in 4 independent searches, which ended at 9.4, 9.4, 9.4 and 9.4 meV/atom above the lowest state. They were then merged, and 5,940 more starts, not shown, lowered it by 9.4 meV/atom. The energy axis is linear up to 1 meV/atom and logarithmic above.

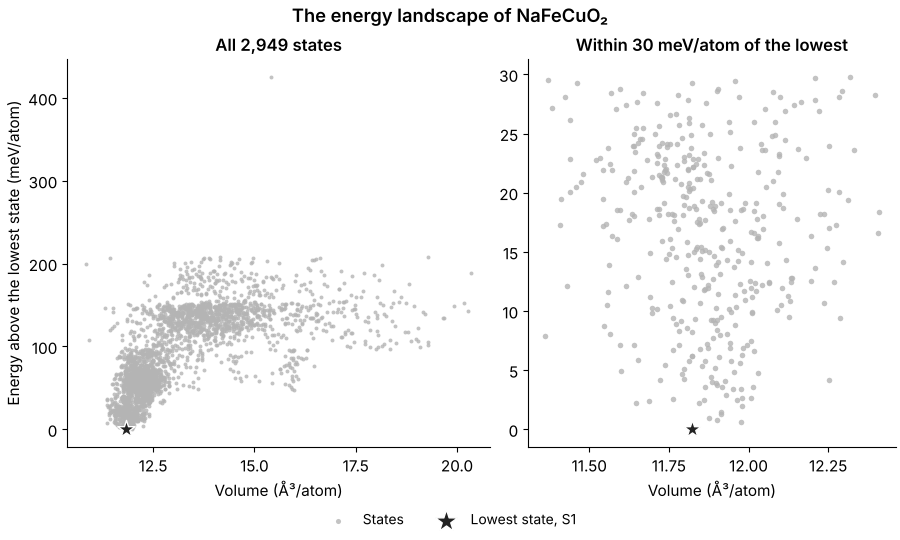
The energy and volume of the 2,949 states that the search relaxed fully, of which 386 lie within 30 meV/atom of the lowest. The lowest, S1, has space group Cm and 11.82 Å³/atom. Only the lower starts were followed to the end, so high states are under-counted.

## The low-lying structures

S1, with 60 atoms in the cell that was calculated:
Cm; a 30.953, b 3.000, c 15.729, α 90.0, β 103.8, γ 90.0
Na 2a 0.037 0.500 0.592
Na 2a 0.361 0.000 0.630
Na 2a 0.218 0.500 0.579
Na 2a 0.037 0.000 0.758
Na 2a 0.367 0.500 0.805
Na 2a 0.040 0.500 0.927
Na 2a 0.371 0.000 0.978
Na 2a 0.043 0.000 0.097
Na 2a 0.220 0.000 0.400
Na 2a 0.044 0.500 0.265
Na 2a 0.041 0.000 0.428
Na 2a 0.361 0.500 0.450
Fe 2a 0.447 0.500 0.607
Fe 2a 0.126 0.000 0.911
Fe 2a 0.450 0.000 0.777
Fe 2a 0.128 0.000 0.582
Fe 2a 0.455 0.500 0.946
Fe 2a 0.124 0.500 0.745
Fe 2a 0.456 0.000 0.112
Fe 2a 0.133 0.500 0.417
Fe 2a 0.453 0.500 0.275
Fe 2a 0.129 0.500 0.078
Fe 2a 0.449 0.000 0.440
Fe 2a 0.132 0.000 0.247
Cu 2a 0.224 0.500 0.003
Cu 2a 0.280 0.000 0.765
Cu 2a 0.216 0.500 0.749
Cu 2a 0.288 0.500 0.892
Cu 2a 0.226 0.000 0.877
Cu 2a 0.357 0.000 0.156
Cu 2a 0.288 0.000 0.022
Cu 2a 0.356 0.500 0.282
Cu 2a 0.293 0.500 0.151
Cu 2a 0.229 0.000 0.130
Cu 2a 0.289 0.000 0.276
Cu 2a 0.220 0.500 0.250
O 2a 0.483 0.000 0.678
O 2a 0.092 0.000 0.008
O 2a 0.160 0.500 0.980
O 2a 0.411 0.500 0.705
O 2a 0.487 0.500 0.845
O 2a 0.089 0.000 0.669
O 2a 0.163 0.500 0.653
O 2a 0.417 0.000 0.875
O 2a 0.483 0.500 0.514
O 2a 0.089 0.500 0.838
O 2a 0.158 0.000 0.814
O 2a 0.409 0.000 0.534
O 2a 0.492 0.500 0.186
O 2a 0.095 0.500 0.506
O 2a 0.170 0.000 0.490
O 2a 0.420 0.000 0.203
O 2a 0.488 0.000 0.351
O 2a 0.096 0.500 0.179
O 2a 0.164 0.000 0.150
O 2a 0.414 0.500 0.367
O 2a 0.492 0.000 0.016
O 2a 0.098 0.000 0.345
O 2a 0.171 0.500 0.319
O 2a 0.422 0.500 0.041
Na has 3 or 6 O at 2.22–2.48 Å; Fe has 6 O at 2.00–2.16 Å; Cu has 0 or 1 O at 1.93–2.11 Å; Cu–Cu contacts of 2.40–2.50 Å.
Volume 11.82 Å³/atom. Energy 0.0 meV/atom.
By those neighbours, the Na polyhedra share corners and edges with one another and form chains and sheets; the Fe polyhedra share edges with one another and form sheets; no two Cu share an anion. All the bonds between cations and anions together form isolated groups and sheets.

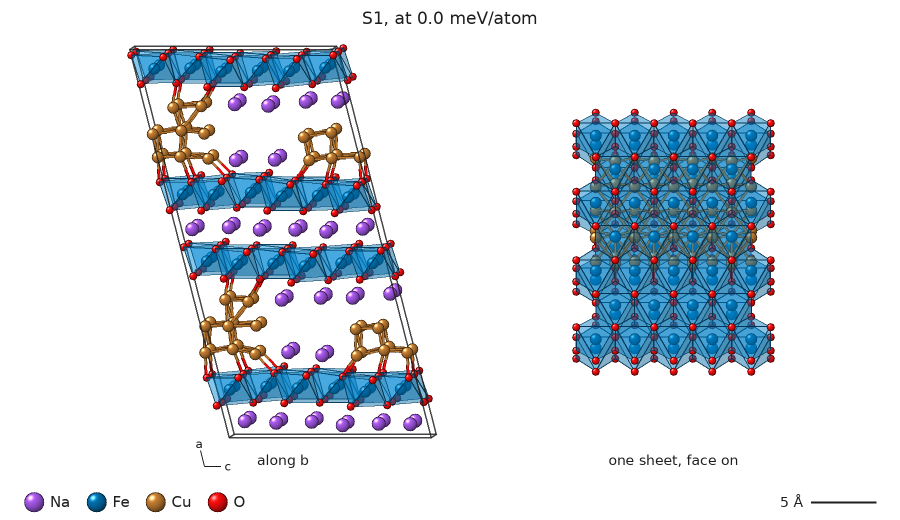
S1, at 0.0 meV/atom, seen along b (left) and as one sheet, face on (right), with its conventional cell outlined. Polyhedra are drawn round Fe, and the bonds of Na are left out.

S2, with 60 atoms in the cell that was calculated:
Cm; a 31.521, b 2.993, c 15.689, α 90.0, β 103.8, γ 90.0
Na 2a 0.961 0.500 0.402
Na 2a 0.631 0.000 0.365
Na 2a 0.790 0.500 0.442
Na 2a 0.959 0.000 0.235
Na 2a 0.628 0.500 0.192
Na 2a 0.956 0.500 0.066
Na 2a 0.626 0.000 0.020
Na 2a 0.956 0.000 0.899
Na 2a 0.784 0.000 0.669
Na 2a 0.958 0.500 0.733
Na 2a 0.960 0.000 0.568
Na 2a 0.634 0.500 0.545
Fe 2a 0.549 0.500 0.388
Fe 2a 0.871 0.000 0.081
Fe 2a 0.545 0.000 0.218
Fe 2a 0.874 0.000 0.416
Fe 2a 0.542 0.500 0.051
Fe 2a 0.873 0.500 0.248
Fe 2a 0.543 0.000 0.886
Fe 2a 0.872 0.500 0.583
Fe 2a 0.547 0.500 0.722
Fe 2a 0.869 0.500 0.913
Fe 2a 0.549 0.000 0.557
Fe 2a 0.872 0.000 0.748
Cu 2a 0.709 0.500 0.333
Cu 2a 0.716 0.000 0.217
Cu 2a 0.781 0.500 0.259
Cu 2a 0.711 0.500 0.094
Cu 2a 0.773 0.000 0.121
Cu 2a 0.643 0.000 0.843
Cu 2a 0.708 0.000 0.969
Cu 2a 0.640 0.500 0.716
Cu 2a 0.708 0.500 0.846
Cu 2a 0.771 0.500 0.985
Cu 2a 0.703 0.000 0.722
Cu 2a 0.775 0.000 0.852
O 2a 0.513 0.000 0.318
O 2a 0.905 0.000 0.985
O 2a 0.838 0.500 0.010
O 2a 0.583 0.500 0.290
O 2a 0.510 0.500 0.149
O 2a 0.908 0.000 0.322
O 2a 0.837 0.500 0.344
O 2a 0.579 0.000 0.122
O 2a 0.515 0.500 0.483
O 2a 0.908 0.500 0.154
O 2a 0.840 0.000 0.179
O 2a 0.587 0.000 0.461
O 2a 0.509 0.500 0.812
O 2a 0.908 0.500 0.487
O 2a 0.838 0.000 0.509
O 2a 0.580 0.000 0.795
O 2a 0.513 0.000 0.647
O 2a 0.906 0.500 0.820
O 2a 0.835 0.000 0.839
O 2a 0.584 0.500 0.629
O 2a 0.507 0.000 0.980
O 2a 0.908 0.000 0.654
O 2a 0.837 0.500 0.675
O 2a 0.576 0.500 0.958
Na has 2 to 6 O at 2.21–2.44 Å; Fe has 6 O at 1.99–2.13 Å; Cu has 0 or 1 O at 1.94–2.07 Å; Cu–Cu contacts of 2.40–2.50 Å.
Volume 11.98 Å³/atom. Energy +0.6 meV/atom.
By those neighbours, the Na polyhedra share corners and edges with one another and form chains and sheets; the Fe polyhedra share edges with one another and form sheets; no two Cu share an anion. All the bonds between cations and anions together form isolated groups and sheets.

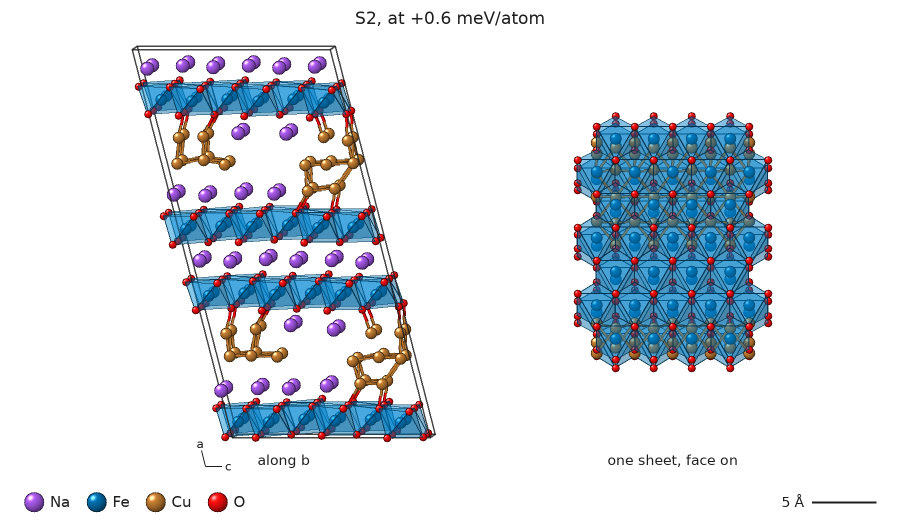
S2, at +0.6 meV/atom, seen along b (left) and as one sheet, face on (right), with its conventional cell outlined. Polyhedra are drawn round Fe, and the bonds of Na are left out.

S3, with 60 atoms in the cell that was calculated:
Cm; a 31.196, b 3.006, c 15.781, α 90.0, β 105.2, γ 90.0
Na 2a 0.980 0.500 0.739
Na 2a 0.659 0.000 0.376
Na 2a 0.807 0.500 0.758
Na 2a 0.982 0.000 0.574
Na 2a 0.654 0.500 0.186
Na 2a 0.805 0.000 0.593
Na 2a 0.985 0.500 0.410
Na 2a 0.806 0.500 0.424
Na 2a 0.984 0.000 0.244
Na 2a 0.981 0.500 0.075
Na 2a 0.980 0.000 0.906
Na 2a 0.660 0.500 0.563
Fe 2a 0.574 0.500 0.400
Fe 2a 0.895 0.000 0.418
Fe 2a 0.571 0.000 0.230
Fe 2a 0.892 0.000 0.750
Fe 2a 0.567 0.500 0.062
Fe 2a 0.892 0.500 0.583
Fe 2a 0.567 0.000 0.897
Fe 2a 0.893 0.500 0.920
Fe 2a 0.568 0.500 0.732
Fe 2a 0.897 0.500 0.253
Fe 2a 0.572 0.000 0.567
Fe 2a 0.894 0.000 0.087
Cu 2a 0.803 0.500 0.259
Cu 2a 0.741 0.000 0.252
Cu 2a 0.664 0.500 0.994
Cu 2a 0.735 0.500 0.125
Cu 2a 0.668 0.000 0.867
Cu 2a 0.729 0.000 0.999
Cu 2a 0.799 0.000 0.893
Cu 2a 0.661 0.500 0.736
Cu 2a 0.732 0.500 0.871
Cu 2a 0.798 0.000 0.135
Cu 2a 0.725 0.000 0.746
Cu 2a 0.792 0.500 0.011
O 2a 0.538 0.000 0.329
O 2a 0.932 0.000 0.330
O 2a 0.860 0.500 0.346
O 2a 0.609 0.500 0.303
O 2a 0.533 0.500 0.160
O 2a 0.926 0.000 0.657
O 2a 0.854 0.500 0.674
O 2a 0.602 0.000 0.135
O 2a 0.538 0.500 0.492
O 2a 0.929 0.500 0.494
O 2a 0.854 0.000 0.508
O 2a 0.612 0.000 0.474
O 2a 0.531 0.500 0.821
O 2a 0.926 0.500 0.822
O 2a 0.855 0.000 0.844
O 2a 0.601 0.000 0.803
O 2a 0.534 0.000 0.654
O 2a 0.931 0.500 0.161
O 2a 0.863 0.000 0.183
O 2a 0.607 0.500 0.641
O 2a 0.531 0.000 0.989
O 2a 0.929 0.000 0.990
O 2a 0.861 0.500 0.014
O 2a 0.600 0.500 0.970
Na has 3 or 6 O at 2.21–2.60 Å; Fe has 6 O at 1.99–2.17 Å; Cu has 0 or 1 O at 1.93–2.13 Å; Cu–Cu contacts of 2.42–2.49 Å.
Volume 11.90 Å³/atom. Energy +0.8 meV/atom.
By those neighbours, the Na polyhedra share corners and edges with one another and form chains and sheets; the Fe polyhedra share edges with one another and form sheets; no two Cu share an anion. All the bonds between cations and anions together form isolated groups and sheets.

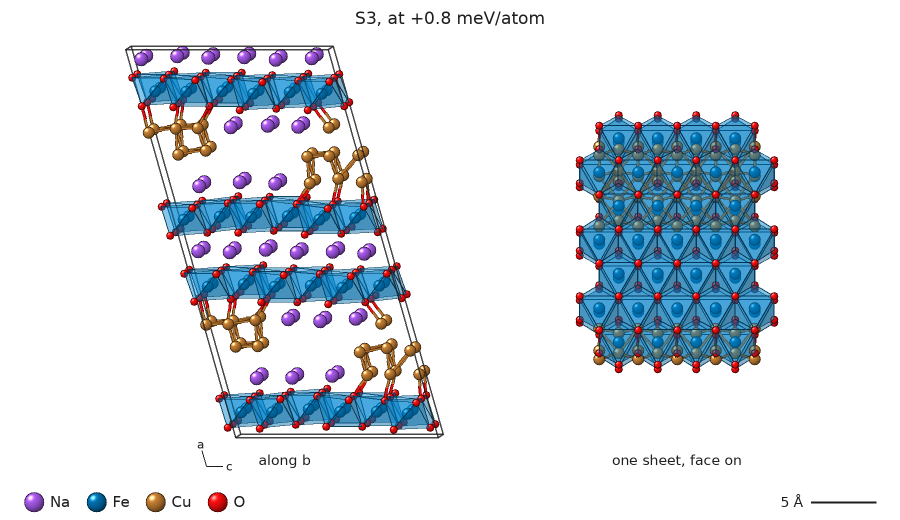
S3, at +0.8 meV/atom, seen along b (left) and as one sheet, face on (right), with its conventional cell outlined. Polyhedra are drawn round Fe, and the bonds of Na are left out.

S4, with 60 atoms in the cell that was calculated:
Cm; a 30.243, b 2.999, c 15.749, α 90.0, β 94.0, γ 90.0
Na 2a 0.042 0.500 0.602
Na 2a 0.370 0.000 0.692
Na 2a 0.221 0.000 0.023
Na 2a 0.044 0.000 0.771
Na 2a 0.368 0.500 0.861
Na 2a 0.044 0.500 0.937
Na 2a 0.365 0.000 0.055
Na 2a 0.043 0.000 0.101
Na 2a 0.220 0.500 0.842
Na 2a 0.040 0.500 0.267
Na 2a 0.040 0.000 0.434
Na 2a 0.371 0.500 0.529
Fe 2a 0.456 0.500 0.647
Fe 2a 0.126 0.500 0.390
Fe 2a 0.455 0.000 0.815
Fe 2a 0.133 0.500 0.061
Fe 2a 0.454 0.500 0.980
Fe 2a 0.129 0.000 0.226
Fe 2a 0.454 0.000 0.144
Fe 2a 0.134 0.000 0.894
Fe 2a 0.452 0.500 0.311
Fe 2a 0.128 0.000 0.556
Fe 2a 0.454 0.000 0.478
Fe 2a 0.130 0.500 0.724
Cu 2a 0.223 0.000 0.444
Cu 2a 0.291 0.500 0.197
Cu 2a 0.224 0.000 0.194
Cu 2a 0.292 0.000 0.322
Cu 2a 0.229 0.500 0.320
Cu 2a 0.356 0.000 0.235
Cu 2a 0.287 0.500 0.449
Cu 2a 0.356 0.500 0.361
Cu 2a 0.289 0.000 0.578
Cu 2a 0.227 0.500 0.570
Cu 2a 0.282 0.500 0.701
Cu 2a 0.216 0.000 0.691
O 2a 0.491 0.000 0.708
O 2a 0.091 0.500 0.499
O 2a 0.160 0.000 0.450
O 2a 0.418 0.500 0.754
O 2a 0.490 0.500 0.874
O 2a 0.095 0.500 0.161
O 2a 0.168 0.000 0.121
O 2a 0.417 0.000 0.919
O 2a 0.489 0.500 0.539
O 2a 0.091 0.000 0.329
O 2a 0.161 0.500 0.285
O 2a 0.419 0.000 0.588
O 2a 0.489 0.500 0.205
O 2a 0.099 0.000 0.998
O 2a 0.173 0.500 0.952
O 2a 0.419 0.000 0.249
O 2a 0.488 0.000 0.372
O 2a 0.094 0.000 0.668
O 2a 0.163 0.500 0.617
O 2a 0.417 0.500 0.419
O 2a 0.490 0.000 0.038
O 2a 0.099 0.500 0.834
O 2a 0.170 0.000 0.782
O 2a 0.419 0.500 0.083
Na has 2 to 6 O at 2.24–2.44 Å; Fe has 6 O at 1.98–2.16 Å; Cu has 0 to 3 O at 1.91–2.43 Å; Cu–Cu contacts of 2.40–2.50 Å.
Volume 11.88 Å³/atom. Energy +1.0 meV/atom.
By those neighbours, the Na polyhedra share corners and edges with one another and form chains and sheets; the Fe polyhedra share edges with one another and form sheets; the Cu polyhedra share corners with one another and form isolated groups and chains. All the bonds between cations and anions together form isolated groups and sheets.

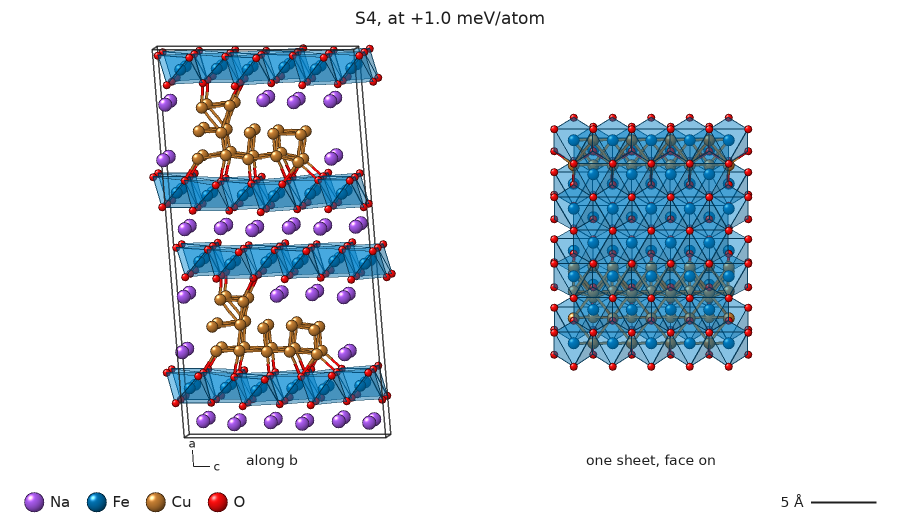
S4, at +1.0 meV/atom, seen along b (left) and as one sheet, face on (right), with its conventional cell outlined. Polyhedra are drawn round Fe, and the bonds of Na are left out.

S5, with 60 atoms in the cell that was calculated:
P1; a 2.991, b 15.672, c 15.709, α 76.7, β 86.3, γ 89.9
Na 0.520 0.594 0.983
Na 0.414 0.966 0.333
Na 0.635 0.531 0.640
Na 0.023 0.761 0.981
Na 0.909 0.151 0.327
Na 0.132 0.718 0.641
Na 0.525 0.926 0.984
Na 0.637 0.901 0.633
Na 0.024 0.092 0.985
Na 0.522 0.259 0.984
Na 0.019 0.426 0.985
Na 0.956 0.783 0.326
Fe 0.970 0.942 0.162
Fe 0.082 0.913 0.807
Fe 0.466 0.110 0.159
Fe 0.078 0.576 0.811
Fe 0.962 0.276 0.157
Fe 0.580 0.744 0.806
Fe 0.456 0.441 0.160
Fe 0.579 0.410 0.813
Fe 0.966 0.608 0.155
Fe 0.581 0.079 0.811
Fe 0.467 0.774 0.157
Fe 0.082 0.245 0.809
Cu 0.662 0.075 0.628
Cu 0.206 0.076 0.503
Cu 0.764 0.340 0.352
Cu 0.703 0.205 0.488
Cu 0.244 0.472 0.357
Cu 0.206 0.332 0.483
Cu 0.663 0.694 0.487
Cu 0.727 0.607 0.331
Cu 0.696 0.457 0.483
Cu 0.163 0.207 0.612
Cu 0.186 0.583 0.460
Cu 0.658 0.335 0.617
O 0.492 0.011 0.091
O 0.059 0.004 0.880
O 0.608 0.984 0.736
O 0.944 0.037 0.234
O 0.989 0.178 0.087
O 0.056 0.676 0.877
O 0.602 0.647 0.738
O 0.442 0.204 0.225
O 0.991 0.847 0.090
O 0.559 0.840 0.875
O 0.107 0.818 0.730
O 0.454 0.869 0.235
O 0.983 0.514 0.088
O 0.554 0.507 0.883
O 0.101 0.482 0.745
O 0.436 0.539 0.227
O 0.486 0.682 0.085
O 0.558 0.171 0.881
O 0.104 0.148 0.743
O 0.931 0.702 0.228
O 0.483 0.348 0.087
O 0.056 0.338 0.883
O 0.604 0.317 0.743
O 0.929 0.369 0.227
Na has 3 or 6 O at 2.21–2.64 Å; Fe has 6 O at 1.99–2.14 Å; Cu has 0 to 2 O at 1.93–2.37 Å; Cu–Cu contacts of 2.38–2.51 Å.
Volume 11.91 Å³/atom. Energy +1.3 meV/atom.
By those neighbours, the Na polyhedra share corners and edges with one another and form chains and sheets; the Fe polyhedra share edges with one another and form sheets; the Cu polyhedra share corners with one another and form isolated groups. All the bonds between cations and anions together form isolated groups and sheets.

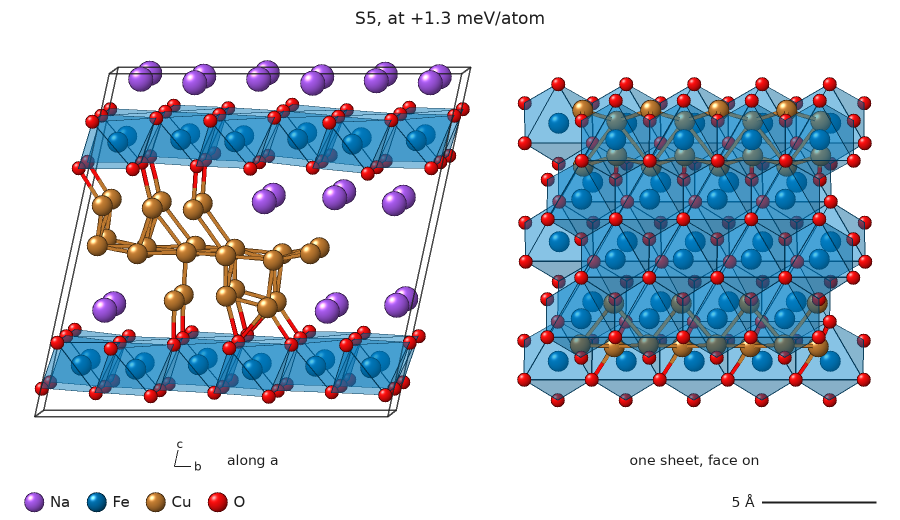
S5, at +1.3 meV/atom, seen along a (left) and as one sheet, face on (right), with its conventional cell outlined. Polyhedra are drawn round Fe, and the bonds of Na are left out.

S6, with 60 atoms in the cell that was calculated:
Pm; a 15.674, b 2.987, c 16.207, α 90.0, β 109.6, γ 90.0
Na 1b 0.592 0.500 0.080
Na 1b 0.593 0.500 0.739
Na 1b 0.589 0.500 0.419
Na 1a 0.760 0.000 0.084
Na 1a 0.766 0.000 0.746
Na 1b 0.930 0.500 0.089
Na 1b 0.939 0.500 0.747
Na 1a 0.097 0.000 0.090
Na 1a 0.377 0.000 0.442
Na 1b 0.262 0.500 0.086
Na 1a 0.427 0.000 0.082
Na 1a 0.415 0.000 0.731
Fe 1a 0.588 0.000 0.905
Fe 1a 0.933 0.000 0.260
Fe 1b 0.759 0.500 0.911
Fe 1a 0.598 0.000 0.254
Fe 1a 0.927 0.000 0.917
Fe 1b 0.765 0.500 0.256
Fe 1b 0.092 0.500 0.915
Fe 1b 0.431 0.500 0.258
Fe 1a 0.254 0.000 0.908
Fe 1b 0.101 0.500 0.263
Fe 1b 0.419 0.500 0.903
Fe 1a 0.267 0.000 0.261
Cu 1b 0.722 0.500 0.581
Cu 1a 0.841 0.000 0.571
Cu 1b 0.775 0.500 0.441
Cu 1b 0.973 0.500 0.584
Cu 1a 0.916 0.000 0.458
Cu 1b 0.116 0.500 0.717
Cu 1a 0.100 0.000 0.588
Cu 1a 0.243 0.000 0.716
Cu 1a 0.598 0.000 0.583
Cu 1b 0.047 0.500 0.460
Cu 1b 0.222 0.500 0.583
Cu 1a 0.176 0.000 0.450
O 1b 0.666 0.500 0.975
O 1a 0.022 0.000 0.190
O 1b 0.011 0.500 0.325
O 1a 0.678 0.000 0.835
O 1a 0.835 0.000 0.982
O 1a 0.684 0.000 0.184
O 1b 0.678 0.500 0.327
O 1b 0.847 0.500 0.843
O 1a 0.500 0.000 0.971
O 1b 0.852 0.500 0.186
O 1a 0.842 0.000 0.323
O 1b 0.507 0.500 0.828
O 1a 0.173 0.000 0.984
O 1b 0.519 0.500 0.184
O 1a 0.512 0.000 0.324
O 1b 0.175 0.500 0.842
O 1b 0.337 0.500 0.976
O 1b 0.188 0.500 0.192
O 1a 0.182 0.000 0.333
O 1a 0.339 0.000 0.831
O 1b 0.005 0.500 0.988
O 1a 0.351 0.000 0.187
O 1b 0.348 0.500 0.331
O 1a 0.012 0.000 0.848
Na has 2 to 6 O at 2.20–2.45 Å; Fe has 6 O at 1.99–2.12 Å; Cu has 0 or 1 O at 1.93–2.10 Å; Cu–Cu contacts of 2.43–2.51 Å.
Volume 11.91 Å³/atom. Energy +1.4 meV/atom.
By those neighbours, the Na polyhedra share corners and edges with one another and form chains and sheets; the Fe polyhedra share edges with one another and form sheets; no two Cu share an anion. All the bonds between cations and anions together form isolated groups and sheets.

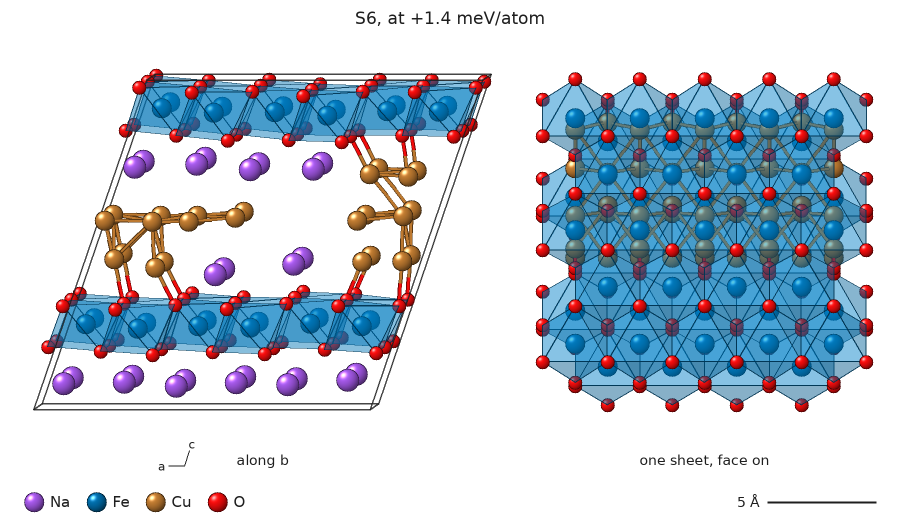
S6, at +1.4 meV/atom, seen along b (left) and as one sheet, face on (right), with its conventional cell outlined. Polyhedra are drawn round Fe, and the bonds of Na are left out.

S7, with 60 atoms in the cell that was calculated:
Cm; a 30.797, b 2.990, c 15.721, α 90.0, β 96.8, γ 90.0
Na 2a 0.007 0.500 0.587
Na 2a 0.336 0.000 0.674
Na 2a 0.179 0.500 0.479
Na 2a 0.010 0.000 0.754
Na 2a 0.342 0.500 0.856
Na 2a 0.180 0.000 0.674
Na 2a 0.011 0.500 0.922
Na 2a 0.179 0.500 0.849
Na 2a 0.010 0.000 0.090
Na 2a 0.007 0.500 0.254
Na 2a 0.006 0.000 0.421
Na 2a 0.337 0.500 0.492
Fe 2a 0.419 0.500 0.624
Fe 2a 0.097 0.000 0.888
Fe 2a 0.424 0.000 0.792
Fe 2a 0.094 0.000 0.550
Fe 2a 0.425 0.500 0.959
Fe 2a 0.096 0.500 0.718
Fe 2a 0.421 0.000 0.122
Fe 2a 0.092 0.500 0.384
Fe 2a 0.420 0.500 0.287
Fe 2a 0.097 0.500 0.055
Fe 2a 0.419 0.000 0.454
Fe 2a 0.096 0.000 0.220
Cu 2a 0.191 0.500 0.023
Cu 2a 0.260 0.000 0.796
Cu 2a 0.325 0.500 0.055
Cu 2a 0.263 0.500 0.922
Cu 2a 0.321 0.000 0.185
Cu 2a 0.258 0.000 0.040
Cu 2a 0.256 0.500 0.399
Cu 2a 0.325 0.500 0.317
Cu 2a 0.258 0.500 0.160
Cu 2a 0.196 0.000 0.155
Cu 2a 0.258 0.000 0.281
Cu 2a 0.191 0.500 0.283
O 2a 0.456 0.000 0.685
O 2a 0.062 0.000 0.988
O 2a 0.133 0.500 0.950
O 2a 0.385 0.500 0.731
O 2a 0.460 0.500 0.852
O 2a 0.061 0.000 0.656
O 2a 0.132 0.500 0.612
O 2a 0.392 0.000 0.894
O 2a 0.453 0.500 0.520
O 2a 0.063 0.500 0.823
O 2a 0.133 0.000 0.780
O 2a 0.381 0.000 0.563
O 2a 0.457 0.500 0.187
O 2a 0.058 0.500 0.490
O 2a 0.127 0.000 0.449
O 2a 0.388 0.000 0.225
O 2a 0.454 0.000 0.355
O 2a 0.060 0.500 0.156
O 2a 0.129 0.000 0.117
O 2a 0.383 0.500 0.392
O 2a 0.460 0.000 0.022
O 2a 0.058 0.000 0.321
O 2a 0.128 0.500 0.285
O 2a 0.389 0.500 0.057
Na has 2 to 6 O at 2.18–2.50 Å; Fe has 6 O at 1.98–2.18 Å; Cu has 0 or 1 O at 1.93–2.09 Å; Cu–Cu contacts of 2.39–2.47 Å.
Volume 11.98 Å³/atom. Energy +2.0 meV/atom.
By those neighbours, the Na polyhedra share corners and edges with one another and form chains and sheets; the Fe polyhedra share edges with one another and form sheets; no two Cu share an anion. All the bonds between cations and anions together form isolated groups and sheets.

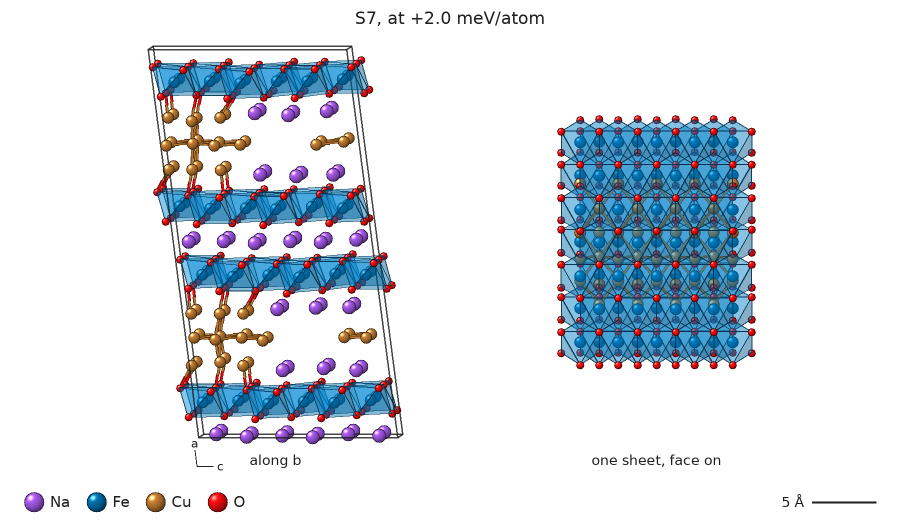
S7, at +2.0 meV/atom, seen along b (left) and as one sheet, face on (right), with its conventional cell outlined. Polyhedra are drawn round Fe, and the bonds of Na are left out.

S8, with 60 atoms in the cell that was calculated:
Cm; a 30.884, b 3.000, c 15.727, α 90.0, β 102.8, γ 90.0
Na 2a 0.033 0.500 0.590
Na 2a 0.358 0.000 0.635
Na 2a 0.217 0.000 0.602
Na 2a 0.034 0.000 0.756
Na 2a 0.364 0.500 0.809
Na 2a 0.037 0.500 0.926
Na 2a 0.368 0.000 0.982
Na 2a 0.039 0.000 0.096
Na 2a 0.214 0.000 0.400
Na 2a 0.039 0.500 0.263
Na 2a 0.036 0.000 0.426
Na 2a 0.357 0.500 0.455
Fe 2a 0.444 0.500 0.609
Fe 2a 0.122 0.000 0.907
Fe 2a 0.447 0.000 0.778
Fe 2a 0.124 0.000 0.575
Fe 2a 0.452 0.500 0.947
Fe 2a 0.121 0.500 0.741
Fe 2a 0.452 0.000 0.113
Fe 2a 0.127 0.500 0.412
Fe 2a 0.449 0.500 0.276
Fe 2a 0.125 0.500 0.074
Fe 2a 0.445 0.000 0.441
Fe 2a 0.127 0.000 0.243
Cu 2a 0.220 0.500 0.002
Cu 2a 0.278 0.000 0.774
Cu 2a 0.212 0.500 0.749
Cu 2a 0.285 0.500 0.900
Cu 2a 0.222 0.000 0.877
Cu 2a 0.352 0.000 0.161
Cu 2a 0.285 0.000 0.029
Cu 2a 0.352 0.500 0.287
Cu 2a 0.289 0.500 0.158
Cu 2a 0.225 0.000 0.129
Cu 2a 0.285 0.000 0.281
Cu 2a 0.216 0.500 0.250
O 2a 0.479 0.000 0.678
O 2a 0.088 0.000 0.005
O 2a 0.156 0.500 0.975
O 2a 0.408 0.500 0.708
O 2a 0.483 0.500 0.845
O 2a 0.087 0.000 0.667
O 2a 0.161 0.500 0.646
O 2a 0.414 0.000 0.878
O 2a 0.479 0.500 0.514
O 2a 0.086 0.500 0.834
O 2a 0.156 0.000 0.809
O 2a 0.406 0.000 0.538
O 2a 0.416 0.000 0.205
O 2a 0.089 0.500 0.504
O 2a 0.162 0.000 0.482
O 2a 0.418 0.500 0.043
O 2a 0.483 0.000 0.351
O 2a 0.091 0.500 0.175
O 2a 0.160 0.000 0.145
O 2a 0.410 0.500 0.370
O 2a 0.487 0.500 0.186
O 2a 0.093 0.000 0.340
O 2a 0.166 0.500 0.314
O 2a 0.488 0.000 0.016
Na has 3 or 6 O at 2.22–2.49 Å; Fe has 6 O at 2.00–2.15 Å; Cu has 0 or 1 O at 1.92–2.11 Å; Cu–Cu contacts of 2.40–2.50 Å.
Volume 11.84 Å³/atom. Energy +2.2 meV/atom.
By those neighbours, the Na polyhedra share corners and edges with one another and form chains and sheets; the Fe polyhedra share edges with one another and form sheets; no two Cu share an anion. All the bonds between cations and anions together form isolated groups and sheets.

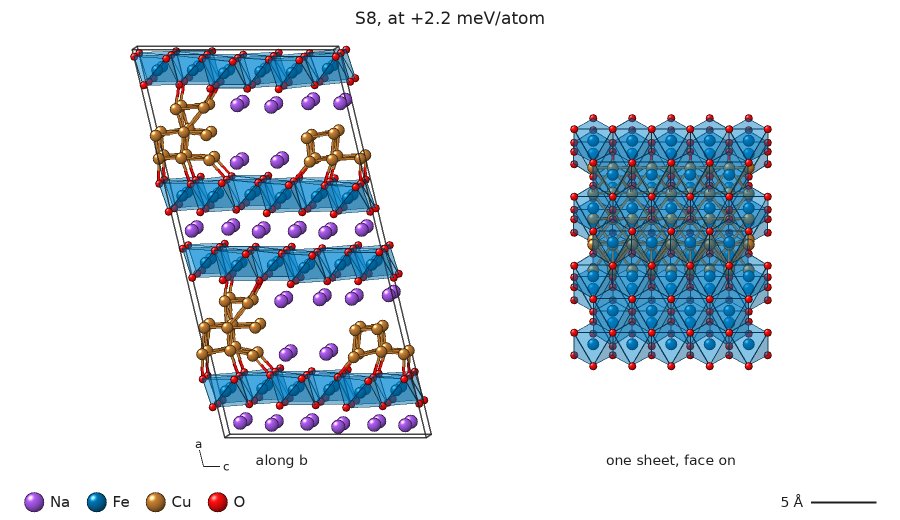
S8, at +2.2 meV/atom, seen along b (left) and as one sheet, face on (right), with its conventional cell outlined. Polyhedra are drawn round Fe, and the bonds of Na are left out.

S9, with 60 atoms in the cell that was calculated:
Cm; a 29.695, b 3.002, c 15.697, α 90.0, β 92.7, γ 90.0
Na 2a 0.474 0.000 0.611
Na 2a 0.152 0.500 0.725
Na 2a 0.293 0.500 0.991
Na 2a 0.474 0.500 0.777
Na 2a 0.153 0.000 0.904
Na 2a 0.473 0.000 0.942
Na 2a 0.150 0.500 0.080
Na 2a 0.473 0.500 0.107
Na 2a 0.293 0.000 0.812
Na 2a 0.474 0.000 0.274
Na 2a 0.146 0.500 0.401
Na 2a 0.474 0.500 0.443
Fe 2a 0.064 0.000 0.672
Fe 2a 0.387 0.000 0.378
Fe 2a 0.065 0.500 0.839
Fe 2a 0.383 0.000 0.047
Fe 2a 0.064 0.000 0.005
Fe 2a 0.386 0.500 0.213
Fe 2a 0.062 0.500 0.172
Fe 2a 0.381 0.500 0.880
Fe 2a 0.061 0.000 0.338
Fe 2a 0.386 0.500 0.545
Fe 2a 0.062 0.500 0.506
Fe 2a 0.384 0.000 0.712
Cu 2a 0.289 0.500 0.413
Cu 2a 0.226 0.000 0.155
Cu 2a 0.292 0.500 0.163
Cu 2a 0.217 0.500 0.275
Cu 2a 0.282 0.000 0.286
Cu 2a 0.151 0.000 0.241
Cu 2a 0.226 0.000 0.405
Cu 2a 0.217 0.500 0.533
Cu 2a 0.283 0.000 0.537
Cu 2a 0.152 0.000 0.562
Cu 2a 0.228 0.000 0.655
Cu 2a 0.296 0.500 0.661
O 2a 0.029 0.500 0.726
O 2a 0.422 0.000 0.495
O 2a 0.353 0.500 0.430
O 2a 0.103 0.000 0.786
O 2a 0.029 0.000 0.891
O 2a 0.421 0.000 0.157
O 2a 0.347 0.500 0.098
O 2a 0.103 0.500 0.955
O 2a 0.027 0.000 0.560
O 2a 0.423 0.500 0.326
O 2a 0.352 0.000 0.265
O 2a 0.101 0.500 0.617
O 2a 0.026 0.000 0.224
O 2a 0.418 0.500 0.991
O 2a 0.343 0.000 0.931
O 2a 0.099 0.500 0.285
O 2a 0.027 0.500 0.391
O 2a 0.420 0.500 0.663
O 2a 0.349 0.000 0.597
O 2a 0.099 0.000 0.455
O 2a 0.027 0.500 0.056
O 2a 0.417 0.000 0.828
O 2a 0.344 0.500 0.761
O 2a 0.099 0.000 0.122
Na has 3 or 6 O at 2.23–2.41 Å; Fe has 6 O at 1.99–2.13 Å; Cu has 0 to 3 O at 1.90–2.43 Å; Cu–Cu contacts of 2.41–2.50 Å.
Volume 11.65 Å³/atom. Energy +2.2 meV/atom.
By those neighbours, the Na polyhedra share corners and edges with one another and form chains and sheets; the Fe polyhedra share edges with one another and form sheets; the Cu polyhedra share corners with one another and form isolated groups and chains. All the bonds between cations and anions together form isolated groups and sheets.

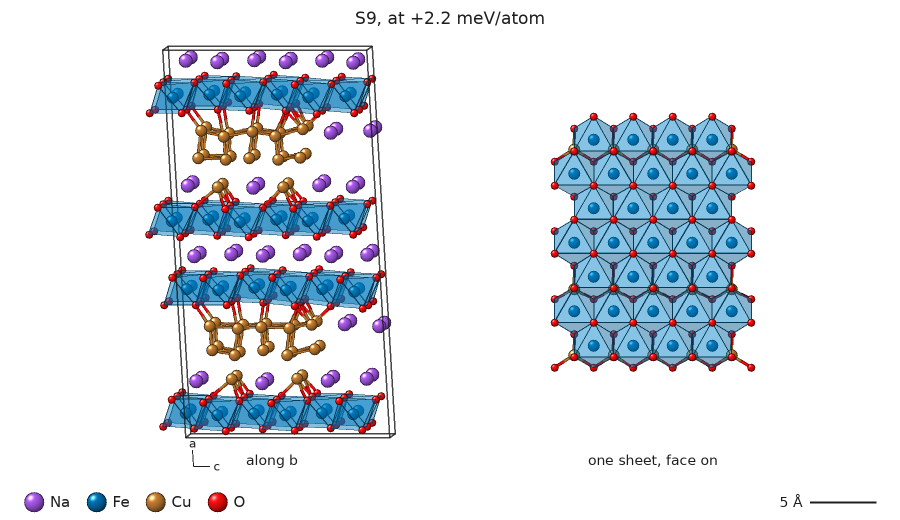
S9, at +2.2 meV/atom, seen along b (left) and as one sheet, face on (right), with its conventional cell outlined. Polyhedra are drawn round Fe, and the bonds of Na are left out.

S10, with 60 atoms in the cell that was calculated:
Pm; a 14.962, b 3.002, c 15.705, α 90.0, β 96.2, γ 90.0
Na 1b 0.080 0.500 0.268
Na 1b 0.720 0.500 0.333
Na 1b 0.437 0.500 0.533
Na 1a 0.079 0.000 0.434
Na 1a 0.720 0.000 0.512
Na 1b 0.076 0.500 0.598
Na 1b 0.726 0.500 0.693
Na 1a 0.076 0.000 0.765
Na 1a 0.437 0.000 0.353
Na 1b 0.079 0.500 0.932
Na 1a 0.080 0.000 0.100
Na 1a 0.733 0.000 0.165
Fe 1a 0.899 0.000 0.304
Fe 1a 0.255 0.000 0.895
Fe 1b 0.895 0.500 0.470
Fe 1a 0.258 0.000 0.564
Fe 1a 0.897 0.000 0.637
Fe 1b 0.252 0.500 0.730
Fe 1b 0.900 0.500 0.804
Fe 1b 0.262 0.500 0.398
Fe 1a 0.903 0.000 0.970
Fe 1b 0.255 0.500 0.060
Fe 1b 0.904 0.500 0.137
Fe 1a 0.255 0.000 0.229
Cu 1b 0.461 0.500 0.954
Cu 1a 0.568 0.000 0.717
Cu 1b 0.440 0.500 0.703
Cu 1b 0.585 0.500 0.841
Cu 1a 0.453 0.000 0.828
Cu 1a 0.720 0.000 0.865
Cu 1a 0.593 0.000 0.968
Cu 1b 0.725 0.500 0.003
Cu 1b 0.581 0.500 0.092
Cu 1a 0.453 0.000 0.078
Cu 1a 0.557 0.000 0.216
Cu 1b 0.426 0.500 0.199
O 1b 0.969 0.500 0.368
O 1a 0.182 0.000 0.000
O 1b 0.322 0.500 0.957
O 1a 0.819 0.000 0.406
O 1a 0.967 0.000 0.532
O 1a 0.182 0.000 0.663
O 1b 0.329 0.500 0.626
O 1b 0.820 0.500 0.576
O 1a 0.973 0.000 0.201
O 1b 0.180 0.500 0.831
O 1a 0.323 0.000 0.790
O 1b 0.828 0.500 0.239
O 1a 0.972 0.000 0.867
O 1b 0.188 0.500 0.499
O 1a 0.339 0.000 0.459
O 1b 0.826 0.500 0.907
O 1b 0.974 0.500 0.033
O 1b 0.184 0.500 0.168
O 1a 0.326 0.000 0.125
O 1a 0.830 0.000 0.071
O 1b 0.970 0.500 0.698
O 1a 0.189 0.000 0.335
O 1b 0.335 0.500 0.290
O 1a 0.828 0.000 0.743
Na has 3 or 6 O at 2.18–2.43 Å; Fe has 6 O at 1.99–2.14 Å; Cu has 0 to 3 O at 1.95–2.63 Å; Cu–Cu contacts of 2.42–2.51 Å.
Volume 11.69 Å³/atom. Energy +2.4 meV/atom.
By those neighbours, the Na polyhedra share corners and edges with one another and form chains and sheets; the Fe polyhedra share edges with one another and form sheets; the Cu polyhedra share corners with one another and form isolated groups and chains. All the bonds between cations and anions together form isolated groups and sheets.

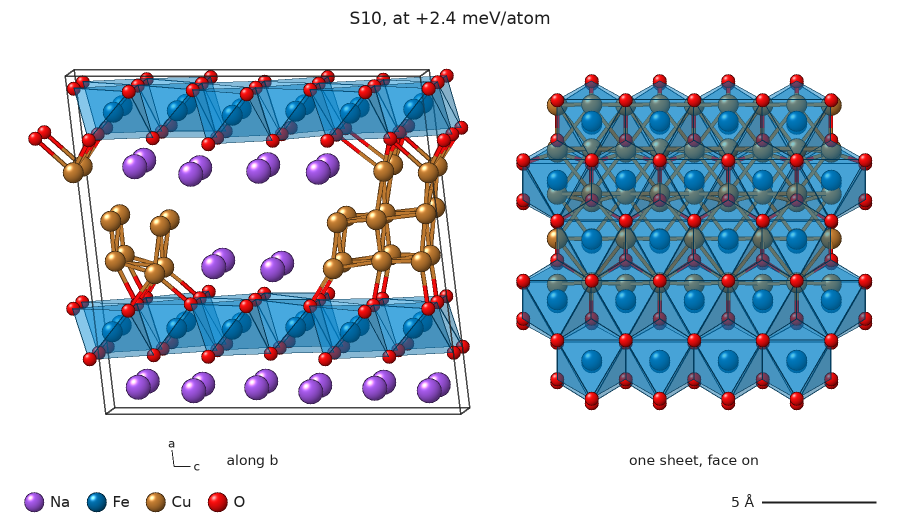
S10, at +2.4 meV/atom, seen along b (left) and as one sheet, face on (right), with its conventional cell outlined. Polyhedra are drawn round Fe, and the bonds of Na are left out.

S11, with 60 atoms in the cell that was calculated:
Cm; a 31.229, b 2.996, c 15.696, α 90.0, β 102.1, γ 90.0
Na 2a 0.816 0.500 0.259
Na 2a 0.643 0.500 0.646
Na 2a 0.987 0.500 0.226
Na 2a 0.813 0.000 0.422
Na 2a 0.649 0.000 0.831
Na 2a 0.987 0.000 0.401
Na 2a 0.813 0.500 0.591
Na 2a 0.987 0.000 0.623
Na 2a 0.818 0.000 0.758
Na 2a 0.820 0.500 0.926
Na 2a 0.819 0.000 0.094
Na 2a 0.645 0.000 0.464
Fe 2a 0.727 0.000 0.612
Fe 2a 0.898 0.000 0.570
Fe 2a 0.732 0.500 0.781
Fe 2a 0.904 0.000 0.243
Fe 2a 0.734 0.000 0.947
Fe 2a 0.902 0.500 0.410
Fe 2a 0.730 0.500 0.110
Fe 2a 0.906 0.500 0.072
Fe 2a 0.727 0.000 0.274
Fe 2a 0.904 0.500 0.736
Fe 2a 0.727 0.500 0.441
Fe 2a 0.907 0.000 0.904
Cu 2a 0.565 0.000 0.360
Cu 2a 0.565 0.500 0.754
Cu 2a 0.635 0.000 0.020
Cu 2a 0.566 0.000 0.877
Cu 2a 0.628 0.500 0.149
Cu 2a 0.570 0.500 0.001
Cu 2a 0.995 0.000 0.083
Cu 2a 0.635 0.000 0.284
Cu 2a 0.561 0.000 0.118
Cu 2a 0.501 0.500 0.832
Cu 2a 0.571 0.500 0.242
Cu 2a 0.506 0.000 0.963
O 2a 0.763 0.500 0.679
O 2a 0.866 0.000 0.668
O 2a 0.935 0.500 0.637
O 2a 0.693 0.000 0.712
O 2a 0.768 0.000 0.847
O 2a 0.868 0.000 0.335
O 2a 0.940 0.500 0.314
O 2a 0.700 0.500 0.877
O 2a 0.760 0.000 0.512
O 2a 0.864 0.500 0.499
O 2a 0.936 0.000 0.479
O 2a 0.689 0.500 0.543
O 2a 0.765 0.000 0.183
O 2a 0.871 0.500 0.171
O 2a 0.942 0.000 0.143
O 2a 0.694 0.500 0.205
O 2a 0.762 0.500 0.348
O 2a 0.871 0.500 0.836
O 2a 0.939 0.000 0.804
O 2a 0.691 0.000 0.371
O 2a 0.769 0.500 0.018
O 2a 0.871 0.000 0.004
O 2a 0.941 0.500 0.976
O 2a 0.698 0.000 0.039
Na has 3 or 6 O at 2.20–2.55 Å; Fe has 6 O at 1.98–2.18 Å; Cu has 0 or 1 O at 1.91–2.10 Å; Cu–Cu contacts of 2.41–2.50 Å.
Volume 11.96 Å³/atom. Energy +2.4 meV/atom.
By those neighbours, the Na polyhedra share corners and edges with one another and form chains and sheets; the Fe polyhedra share edges with one another and form sheets; no two Cu share an anion. All the bonds between cations and anions together form isolated groups and sheets.

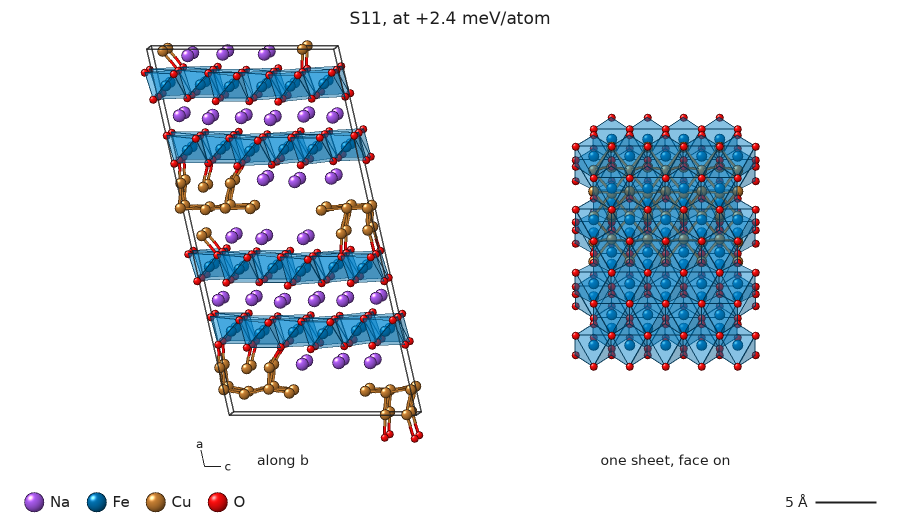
S11, at +2.4 meV/atom, seen along b (left) and as one sheet, face on (right), with its conventional cell outlined. Polyhedra are drawn round Fe, and the bonds of Na are left out.

S12, with 60 atoms in the cell that was calculated:
Cm; a 30.954, b 3.004, c 15.733, α 90.0, β 103.4, γ 90.0
Na 2a 0.019 0.500 0.589
Na 2a 0.343 0.000 0.630
Na 2a 0.197 0.500 0.571
Na 2a 0.019 0.000 0.754
Na 2a 0.350 0.500 0.805
Na 2a 0.021 0.500 0.924
Na 2a 0.352 0.000 0.978
Na 2a 0.024 0.000 0.095
Na 2a 0.200 0.000 0.392
Na 2a 0.024 0.500 0.262
Na 2a 0.022 0.000 0.425
Na 2a 0.343 0.500 0.450
Fe 2a 0.429 0.500 0.605
Fe 2a 0.106 0.000 0.906
Fe 2a 0.432 0.000 0.775
Fe 2a 0.109 0.000 0.578
Fe 2a 0.437 0.500 0.945
Fe 2a 0.107 0.500 0.741
Fe 2a 0.437 0.000 0.110
Fe 2a 0.113 0.500 0.413
Fe 2a 0.434 0.500 0.273
Fe 2a 0.110 0.500 0.074
Fe 2a 0.430 0.000 0.437
Fe 2a 0.112 0.000 0.242
Cu 2a 0.204 0.500 0.993
Cu 2a 0.269 0.000 0.765
Cu 2a 0.209 0.500 0.744
Cu 2a 0.267 0.500 0.891
Cu 2a 0.203 0.000 0.865
Cu 2a 0.337 0.000 0.155
Cu 2a 0.268 0.000 0.021
Cu 2a 0.336 0.500 0.281
Cu 2a 0.274 0.500 0.149
Cu 2a 0.210 0.000 0.122
Cu 2a 0.269 0.000 0.272
Cu 2a 0.200 0.500 0.241
O 2a 0.464 0.000 0.675
O 2a 0.073 0.000 0.005
O 2a 0.141 0.500 0.976
O 2a 0.393 0.500 0.704
O 2a 0.468 0.500 0.843
O 2a 0.071 0.000 0.666
O 2a 0.143 0.500 0.647
O 2a 0.399 0.000 0.874
O 2a 0.464 0.500 0.511
O 2a 0.070 0.500 0.834
O 2a 0.139 0.000 0.812
O 2a 0.391 0.000 0.533
O 2a 0.472 0.500 0.184
O 2a 0.075 0.500 0.502
O 2a 0.150 0.000 0.483
O 2a 0.401 0.000 0.201
O 2a 0.468 0.000 0.348
O 2a 0.077 0.500 0.174
O 2a 0.146 0.000 0.145
O 2a 0.395 0.500 0.366
O 2a 0.473 0.000 0.014
O 2a 0.079 0.000 0.340
O 2a 0.151 0.500 0.313
O 2a 0.403 0.500 0.039
Na has 3 or 6 O at 2.23–2.47 Å; Fe has 6 O at 1.98–2.19 Å; Cu has 0 to 3 O at 1.92–2.49 Å; Cu–Cu contacts of 2.35–2.50 Å.
Volume 11.86 Å³/atom. Energy +2.5 meV/atom.
By those neighbours, the Na polyhedra share corners and edges with one another and form chains and sheets; the Fe polyhedra share edges with one another and form sheets; the Cu polyhedra share corners with one another and form isolated groups and chains. All the bonds between cations and anions together form isolated groups and sheets.

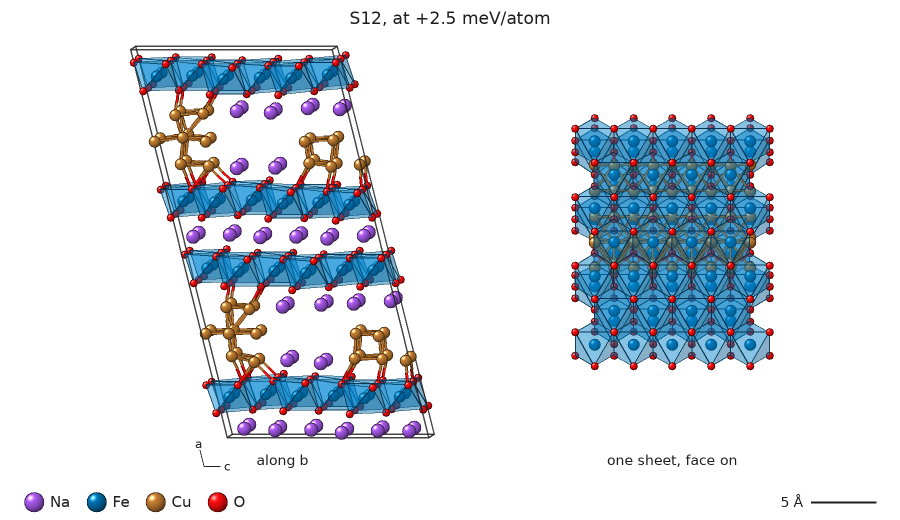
S12, at +2.5 meV/atom, seen along b (left) and as one sheet, face on (right), with its conventional cell outlined. Polyhedra are drawn round Fe, and the bonds of Na are left out.

S13, with 60 atoms in the cell that was calculated:
P1; a 3.003, b 15.157, c 15.715, α 80.7, β 90.0, γ 88.6
Na 0.432 0.083 0.732
Na 0.454 0.730 0.683
Na 0.391 0.440 0.448
Na 0.929 0.084 0.566
Na 0.966 0.726 0.508
Na 0.430 0.079 0.402
Na 0.454 0.725 0.322
Na 0.932 0.078 0.236
Na 0.892 0.439 0.628
Na 0.437 0.079 0.069
Na 0.938 0.081 0.901
Na 0.935 0.738 0.848
Fe 0.948 0.906 0.705
Fe 0.912 0.255 0.098
Fe 0.447 0.901 0.539
Fe 0.910 0.261 0.426
Fe 0.948 0.900 0.372
Fe 0.411 0.254 0.262
Fe 0.452 0.902 0.206
Fe 0.411 0.265 0.593
Fe 0.963 0.904 0.040
Fe 0.413 0.255 0.932
Fe 0.458 0.907 0.873
Fe 0.913 0.257 0.763
Cu 0.385 0.454 0.026
Cu 0.873 0.573 0.261
Cu 0.386 0.443 0.276
Cu 0.360 0.587 0.136
Cu 0.881 0.459 0.150
Cu 0.828 0.716 0.144
Cu 0.862 0.588 0.009
Cu 0.321 0.721 0.012
Cu 0.382 0.577 0.884
Cu 0.893 0.453 0.902
Cu 0.889 0.561 0.761
Cu 0.399 0.428 0.782
O 0.439 0.976 0.638
O 0.922 0.183 0.996
O 0.404 0.322 0.032
O 0.953 0.827 0.607
O 0.940 0.971 0.473
O 0.919 0.185 0.333
O 0.402 0.332 0.361
O 0.456 0.824 0.439
O 0.946 0.977 0.805
O 0.420 0.181 0.165
O 0.903 0.322 0.198
O 0.453 0.834 0.772
O 0.951 0.974 0.140
O 0.419 0.192 0.496
O 0.902 0.342 0.528
O 0.478 0.831 0.106
O 0.458 0.976 0.973
O 0.422 0.186 0.827
O 0.904 0.325 0.863
O 0.992 0.832 0.941
O 0.441 0.973 0.308
O 0.920 0.193 0.659
O 0.403 0.337 0.698
O 0.955 0.831 0.272
Na has 3 or 6 O at 2.21–2.55 Å; Fe has 6 O at 1.99–2.15 Å; Cu has 0 to 3 O at 1.96–2.45 Å; Cu–Cu contacts of 2.38–2.51 Å.
Volume 11.76 Å³/atom. Energy +2.5 meV/atom.
By those neighbours, the Na polyhedra share corners and edges with one another and form chains and sheets; the Fe polyhedra share edges with one another and form sheets; the Cu polyhedra share corners with one another and form isolated groups and chains. All the bonds between cations and anions together form isolated groups and sheets.

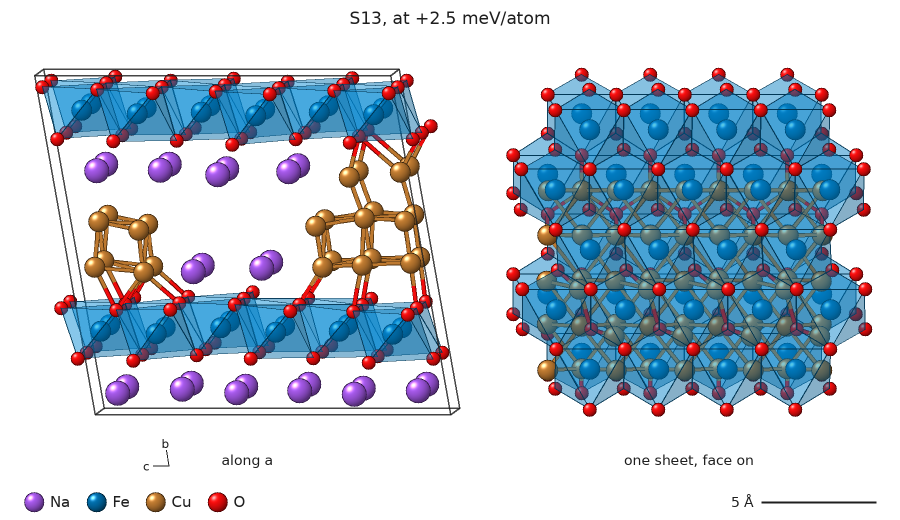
S13, at +2.5 meV/atom, seen along a (left) and as one sheet, face on (right), with its conventional cell outlined. Polyhedra are drawn round Fe, and the bonds of Na are left out.

S14, with 60 atoms in the cell that was calculated:
Cm; a 31.671, b 2.993, c 15.683, α 90.0, β 104.3, γ 90.0
Na 2a 0.473 0.000 0.410
Na 2a 0.142 0.500 0.375
Na 2a 0.304 0.000 0.447
Na 2a 0.471 0.500 0.243
Na 2a 0.138 0.000 0.204
Na 2a 0.469 0.000 0.073
Na 2a 0.139 0.500 0.031
Na 2a 0.469 0.500 0.907
Na 2a 0.296 0.500 0.676
Na 2a 0.471 0.000 0.741
Na 2a 0.472 0.500 0.576
Na 2a 0.146 0.000 0.554
Fe 2a 0.060 0.000 0.397
Fe 2a 0.384 0.500 0.087
Fe 2a 0.056 0.500 0.227
Fe 2a 0.386 0.500 0.422
Fe 2a 0.054 0.000 0.059
Fe 2a 0.385 0.000 0.256
Fe 2a 0.056 0.500 0.895
Fe 2a 0.385 0.000 0.589
Fe 2a 0.059 0.000 0.732
Fe 2a 0.381 0.000 0.919
Fe 2a 0.061 0.500 0.566
Fe 2a 0.385 0.500 0.754
Cu 2a 0.284 0.000 0.993
Cu 2a 0.221 0.500 0.222
Cu 2a 0.283 0.000 0.260
Cu 2a 0.227 0.000 0.104
Cu 2a 0.290 0.500 0.132
Cu 2a 0.155 0.500 0.852
Cu 2a 0.222 0.500 0.978
Cu 2a 0.153 0.000 0.726
Cu 2a 0.221 0.000 0.855
Cu 2a 0.287 0.500 0.860
Cu 2a 0.215 0.500 0.731
Cu 2a 0.220 0.000 0.343
O 2a 0.025 0.500 0.326
O 2a 0.418 0.500 0.991
O 2a 0.351 0.000 0.016
O 2a 0.094 0.000 0.300
O 2a 0.021 0.000 0.157
O 2a 0.421 0.500 0.329
O 2a 0.350 0.000 0.351
O 2a 0.091 0.500 0.132
O 2a 0.027 0.000 0.492
O 2a 0.420 0.000 0.161
O 2a 0.352 0.500 0.183
O 2a 0.098 0.500 0.471
O 2a 0.022 0.000 0.821
O 2a 0.421 0.000 0.495
O 2a 0.351 0.500 0.516
O 2a 0.092 0.500 0.805
O 2a 0.025 0.500 0.656
O 2a 0.418 0.000 0.827
O 2a 0.347 0.500 0.845
O 2a 0.096 0.000 0.639
O 2a 0.019 0.500 0.988
O 2a 0.421 0.500 0.662
O 2a 0.350 0.000 0.681
O 2a 0.089 0.000 0.969
Na has 2 to 6 O at 2.21–2.47 Å; Fe has 6 O at 2.00–2.12 Å; Cu has 0 or 1 O at 1.93–2.26 Å; Cu–Cu contacts of 2.42–2.48 Å.
Volume 12.01 Å³/atom. Energy +2.7 meV/atom.
By those neighbours, the Na polyhedra share corners and edges with one another and form chains and sheets; the Fe polyhedra share edges with one another and form sheets; no two Cu share an anion. All the bonds between cations and anions together form isolated groups and sheets.

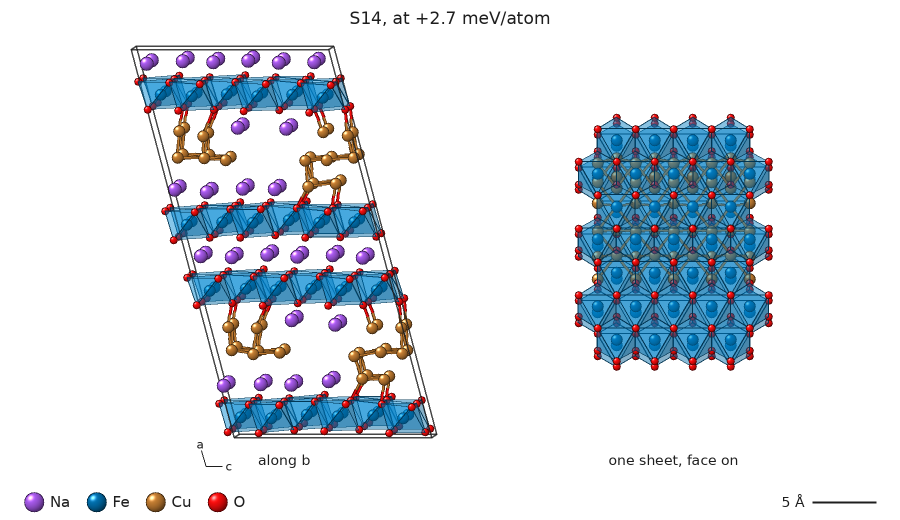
S14, at +2.7 meV/atom, seen along b (left) and as one sheet, face on (right), with its conventional cell outlined. Polyhedra are drawn round Fe, and the bonds of Na are left out.

S15, with 60 atoms in the cell that was calculated:
Cm; a 31.726, b 2.997, c 15.670, α 90.0, β 105.2, γ 90.0
Na 2a 0.966 0.000 0.598
Na 2a 0.795 0.000 0.626
Na 2a 0.640 0.500 0.493
Na 2a 0.967 0.500 0.765
Na 2a 0.798 0.500 0.800
Na 2a 0.970 0.000 0.935
Na 2a 0.800 0.000 0.975
Na 2a 0.971 0.500 0.103
Na 2a 0.968 0.000 0.267
Na 2a 0.966 0.500 0.433
Na 2a 0.792 0.500 0.446
Na 2a 0.642 0.500 0.265
Fe 2a 0.878 0.500 0.608
Fe 2a 0.556 0.000 0.923
Fe 2a 0.881 0.000 0.778
Fe 2a 0.554 0.000 0.588
Fe 2a 0.885 0.500 0.947
Fe 2a 0.553 0.500 0.754
Fe 2a 0.884 0.000 0.111
Fe 2a 0.552 0.500 0.423
Fe 2a 0.881 0.500 0.273
Fe 2a 0.558 0.500 0.093
Fe 2a 0.878 0.000 0.439
Fe 2a 0.557 0.000 0.263
Cu 2a 0.654 0.500 0.986
Cu 2a 0.711 0.000 0.765
Cu 2a 0.648 0.500 0.713
Cu 2a 0.713 0.500 0.887
Cu 2a 0.650 0.000 0.851
Cu 2a 0.775 0.000 0.143
Cu 2a 0.716 0.000 0.012
Cu 2a 0.715 0.500 0.647
Cu 2a 0.788 0.500 0.273
Cu 2a 0.712 0.500 0.137
Cu 2a 0.646 0.000 0.112
Cu 2a 0.725 0.000 0.263
O 2a 0.913 0.000 0.680
O 2a 0.523 0.000 0.020
O 2a 0.590 0.500 0.997
O 2a 0.844 0.500 0.704
O 2a 0.917 0.500 0.849
O 2a 0.517 0.000 0.681
O 2a 0.587 0.500 0.662
O 2a 0.848 0.000 0.873
O 2a 0.912 0.500 0.515
O 2a 0.519 0.500 0.850
O 2a 0.587 0.000 0.827
O 2a 0.840 0.000 0.533
O 2a 0.919 0.500 0.186
O 2a 0.517 0.500 0.515
O 2a 0.587 0.000 0.496
O 2a 0.848 0.000 0.200
O 2a 0.914 0.000 0.351
O 2a 0.524 0.500 0.186
O 2a 0.595 0.000 0.168
O 2a 0.843 0.500 0.366
O 2a 0.920 0.000 0.018
O 2a 0.518 0.000 0.348
O 2a 0.591 0.500 0.337
O 2a 0.851 0.500 0.037
Na has 3 or 6 O at 2.20–2.54 Å; Fe has 6 O at 1.99–2.16 Å; Cu has 0 or 1 O at 1.90–2.25 Å; Cu–Cu contacts of 2.40–2.50 Å.
Volume 11.98 Å³/atom. Energy +2.7 meV/atom.
By those neighbours, the Na polyhedra share corners and edges with one another and form chains and sheets; the Fe polyhedra share edges with one another and form sheets; no two Cu share an anion. All the bonds between cations and anions together form isolated groups and sheets.

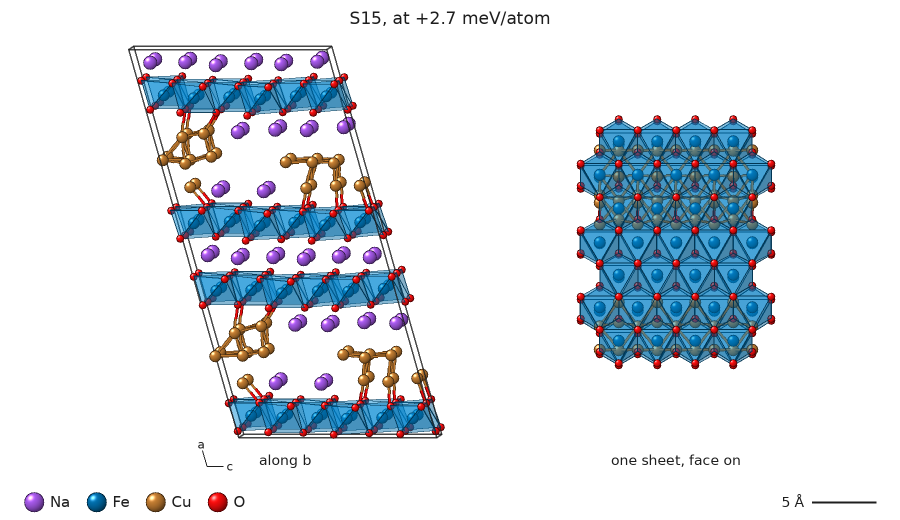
S15, at +2.7 meV/atom, seen along b (left) and as one sheet, face on (right), with its conventional cell outlined. Polyhedra are drawn round Fe, and the bonds of Na are left out.

S33, with 60 atoms in the cell that was calculated:
Cm; a 30.365, b 3.009, c 15.740, α 90.0, β 104.5, γ 90.0
Na 2a 0.038 0.500 0.590
Na 2a 0.352 0.000 0.634
Na 2a 0.227 0.500 0.586
Na 2a 0.038 0.000 0.756
Na 2a 0.366 0.500 0.797
Na 2a 0.042 0.500 0.926
Na 2a 0.372 0.000 0.974
Na 2a 0.046 0.000 0.098
Na 2a 0.226 0.000 0.404
Na 2a 0.047 0.500 0.266
Na 2a 0.043 0.000 0.429
Na 2a 0.360 0.500 0.449
Fe 2a 0.446 0.500 0.605
Fe 2a 0.127 0.000 0.910
Fe 2a 0.451 0.000 0.773
Fe 2a 0.133 0.000 0.582
Fe 2a 0.456 0.500 0.944
Fe 2a 0.126 0.500 0.744
Fe 2a 0.457 0.000 0.111
Fe 2a 0.137 0.500 0.420
Fe 2a 0.453 0.500 0.274
Fe 2a 0.132 0.500 0.077
Fe 2a 0.449 0.000 0.438
Fe 2a 0.138 0.000 0.253
Cu 2a 0.227 0.500 0.006
Cu 2a 0.284 0.000 0.746
Cu 2a 0.221 0.500 0.754
Cu 2a 0.287 0.500 0.884
Cu 2a 0.224 0.000 0.879
Cu 2a 0.354 0.000 0.153
Cu 2a 0.291 0.000 0.016
Cu 2a 0.353 0.500 0.279
Cu 2a 0.287 0.500 0.146
Cu 2a 0.216 0.000 0.125
Cu 2a 0.286 0.000 0.270
Cu 2a 0.217 0.500 0.244
O 2a 0.484 0.000 0.676
O 2a 0.095 0.000 0.010
O 2a 0.162 0.500 0.982
O 2a 0.412 0.500 0.702
O 2a 0.488 0.500 0.844
O 2a 0.092 0.000 0.668
O 2a 0.168 0.500 0.656
O 2a 0.417 0.000 0.872
O 2a 0.483 0.500 0.511
O 2a 0.091 0.500 0.837
O 2a 0.162 0.000 0.816
O 2a 0.408 0.000 0.532
O 2a 0.494 0.500 0.186
O 2a 0.098 0.500 0.508
O 2a 0.175 0.000 0.494
O 2a 0.420 0.000 0.200
O 2a 0.488 0.000 0.350
O 2a 0.105 0.500 0.178
O 2a 0.302 0.500 0.677
O 2a 0.413 0.500 0.364
O 2a 0.493 0.000 0.015
O 2a 0.101 0.000 0.347
O 2a 0.176 0.500 0.326
O 2a 0.423 0.500 0.039
Na has 3 to 6 O at 2.21–2.63 Å; Fe has 4 to 6 O at 1.95–2.15 Å; Cu has 0 to 2 O at 1.91–2.86 Å (uncounted ones from 2.70); Cu–Cu contacts of 2.40–2.51 Å.
Volume 11.60 Å³/atom. Energy +4.9 meV/atom.
By those neighbours, the Na polyhedra share corners and edges with one another and form chains and sheets; the Fe polyhedra share corners and edges with one another and form sheets; the Cu polyhedra share corners with one another and form isolated groups and chains. All the bonds between cations and anions together form isolated groups and a three-dimensional network.

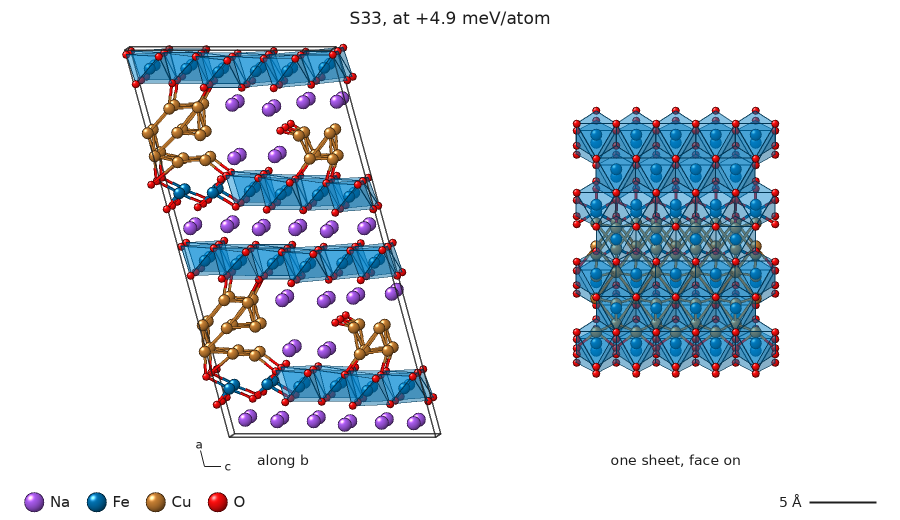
S33, at +4.9 meV/atom, seen along b (left) and as one sheet, face on (right), with its conventional cell outlined. Polyhedra are drawn round Fe where four to nine neighbours enclose it, and the bonds of Na are left out.

The lowest state's formation energy from the elements is -1.265 eV per atom. It lies at +183.0 meV/atom against the lowest mixture of the competing phases that were tried. At 0 K in this potential, NaFeCuO2 is unstable against decomposition into NaFeO2 and Cu. In this potential, at 100, 200, 300, 450, 600, 750 and 900 K NaFeCuO2 is unstable, and would split into Cu and NaFeO2.
